# Bound pairs of defects: YbVPSe2NO13, polymorph F3

The nominal charges in YbVPSe2NO13 are Yb +3, V +5, P +5, Se +4, N +5 and O -2.

Defects of opposite charge attract, and two antisites that undo each other can sit side by side. So the cheapest neutral exchanges or pairs of vacancies were put in one cell and relaxed, the first on its chosen site and the second on the nearest site of its kind. A vacancy near its own interstitial wasn't tried. Such a pair may heal, but where it doesn't it can be much cheaper than the two apart. Such a cell is neutral, but its dipole still meets its images. That is taken away as for two point charges, of the size that the two have when apart, in the static permittivity, and half of it joins the error bar, taken at their nominal charges if those are larger.

The supercell of 76 atoms, the settings of VASP's r²SCAN+rVV10+U, the formation energy and the crystal's chemical potentials are those of the native point defects. There the perfect cell's energy was −806.2658 eV, and the band edges gave E_v = −0.021 eV and a gap of 1.89 eV.

## The Se-on-V antisite with the V-on-Se antisite

The two sites are 3.30 Å apart in the perfect crystal. VASP printed this energy after each step of the relaxation, in eV, and then these last iterations.

```
   1 F= -.80107083E+03 E0= -.80107083E+03  d E =-.101977E-20  mag=    -0.0000
   1 F= -.80109888E+03 E0= -.80109888E+03  d E =-.801099E+03  mag=     0.0000
   2 F= -.80199632E+03 E0= -.80199632E+03  d E =-.801996E+03  mag=     0.0000
   3 F= -.80214882E+03 E0= -.80214882E+03  d E =-.802149E+03  mag=     0.0000
   4 F= -.80286013E+03 E0= -.80286013E+03  d E =-.802860E+03  mag=     0.0000
   5 F= -.80289848E+03 E0= -.80289848E+03  d E =-.802898E+03  mag=    -0.0000
   6 F= -.80270991E+03 E0= -.80270991E+03  d E =-.802710E+03  mag=    -0.0000
   7 F= -.80340732E+03 E0= -.80340732E+03  d E =-.803407E+03  mag=    -0.0000
   8 F= -.80333125E+03 E0= -.80333125E+03  d E =-.803331E+03  mag=    -0.0000
   9 F= -.80373831E+03 E0= -.80373831E+03  d E =-.803738E+03  mag=    -0.0000
  10 F= -.80370355E+03 E0= -.80370355E+03  d E =-.803704E+03  mag=     0.0000
  11 F= -.80382260E+03 E0= -.80382260E+03  d E =-.803823E+03  mag=     0.0000
  12 F= -.80364588E+03 E0= -.80364588E+03  d E =-.803646E+03  mag=     0.0000
  13 F= -.80390476E+03 E0= -.80390476E+03  d E =-.803905E+03  mag=     0.0000
  14 F= -.80384752E+03 E0= -.80384752E+03  d E =-.803848E+03  mag=     0.0000
  15 F= -.80394463E+03 E0= -.80394463E+03  d E =-.803945E+03  mag=     0.0000
  16 F= -.80387441E+03 E0= -.80387441E+03  d E =-.803874E+03  mag=     0.0000
  17 F= -.80396319E+03 E0= -.80396319E+03  d E =-.803963E+03  mag=     0.0000
  18 F= -.80385846E+03 E0= -.80385846E+03  d E =-.803858E+03  mag=    -0.0000
  19 F= -.80396810E+03 E0= -.80396810E+03  d E =-.803968E+03  mag=     0.0000
  20 F= -.80385016E+03 E0= -.80385016E+03  d E =-.803850E+03  mag=    -0.0000
  21 F= -.80396099E+03 E0= -.80396099E+03  d E =-.803961E+03  mag=    -0.0000
  22 F= -.80389694E+03 E0= -.80389694E+03  d E =-.803897E+03  mag=     0.0000
  23 F= -.80395896E+03 E0= -.80395896E+03  d E =-.803959E+03  mag=     0.0000
  24 F= -.80389342E+03 E0= -.80389342E+03  d E =-.803893E+03  mag=     0.0000
   1 F= -.80396159E+03 E0= -.80396159E+03  d E =-.217320E-54  mag=     0.0000

       N       E                     dE             d eps       ncg     rms          rms(c)
DAV:   1    -0.803961527918E+03   -0.80396E+03   -0.38258E-03   728   0.289E-01    0.643E-01
DAV:   2    -0.803961573415E+03   -0.45497E-04   -0.58817E-04   624   0.153E-01    0.698E-01
DAV:   3    -0.803961591772E+03   -0.18358E-04   -0.18759E-04   592   0.908E-02
   1 F= -.80396159E+03 E0= -.80396159E+03  d E =-.217320E-54  mag=     0.0000

  free  energy   TOTEN  =      -803.96159177 eV
  energy  without entropy=     -803.96159177  energy(sigma->0) =     -803.96159177
```

With the other k-point the same atoms gave this.

```
   1 F= -.80396532E+03 E0= -.80396532E+03  d E =-.107368E-17  mag=     0.0000
```

Among the native defects, the two relaxed states gave these values.

| State | E_defect − E_perfect (eV) | Far atoms' constant (V) | E_corr (eV) | E_f against the pure elements, at E_F = 0 (eV) |
|---|---|---|---|---|
| Se-on-V antisite at −1 | 8.586 | −0.085 | 0.124 | 9.07 |
| V-on-Se antisite at +1 | −5.973 | 0.138 | 0.071 | −6.27 |

The pair's cell lies −803.9616 − (−806.2658) = 2.304 eV from the perfect one, and its largest force ended at 0.281 eV/Å. The relaxation and the second sampling of k took 69 min of wall time on 16 CPU cores. Far apart the two are cheapest at charges −1 and +1, where they cost (8.586) + (0.124) + (−5.973) + (0.071) = 2.807 eV, counting each one's difference and its correction. Two such point charges attract by 0.508 eV among their images and by 0.475 eV alone, so +0.032 eV is added to the pair's cell. Their binding energy is 2.807 − (2.337) = 0.47 ± 0.11 eV, where a positive value means that they attract. The error bar covers the k-points, the corrections and the three relaxations, and leaves out strain between images and the functional. An exchange adds and removes nothing, so the pair costs 2.34 eV under any conditions.

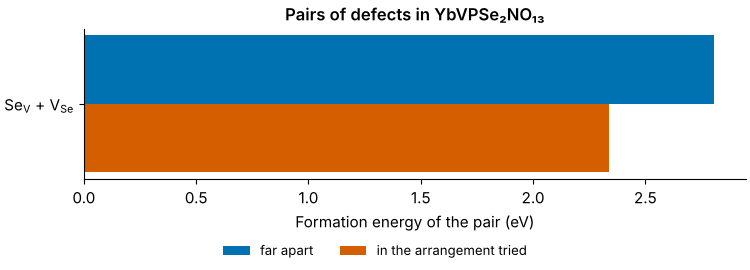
Each neutral pair's formation energy with its two defects far apart, and with the second on the nearest site of its kind to the first one's chosen site, which needn't be the closest pair in the crystal. The difference is their binding energy. A subscript is the site.

One arrangement of each pair was tried: the first defect on its chosen site, and the second on the nearest to that, which needn't be its own best. Another may bind more strongly.
